# The orderings of CeV3SbF20 on framework F3

The nominal charges in CeV3SbF20 are Ce +3, V +4, Sb +5 and F -1. This lists ways in which its elements can be arranged on one framework, each relaxed, atoms and cell together. These energies come from a learned interatomic potential, not from DFT, and are for static structures at zero pressure.

Framework F3 was taken from state S7. In its cell of 50 atoms, V and Sb share sites, which gives 28 arrangements. With the shared sites taken as alike it has space group P1, and 1 symmetry operations map the cell on itself. Symmetry leaves 28 distinct ones, and all were relaxed.

The mean cell, in Å and degrees: a 8.126, b 8.083, c 11.406, α 81.3, β 79.7, γ 78.5
Its other atoms, in fractional coordinates:
Ce 0.929 0.580 0.540
Ce 0.303 0.683 0.935
F 0.009 0.844 0.491
F 0.011 0.031 0.655
F 0.795 0.140 0.495
F 0.036 0.304 0.514
F 0.197 0.508 0.617
F 0.924 0.282 0.182
F 0.659 0.467 0.599
F 0.902 0.517 0.325
F 0.886 0.451 0.761
F 0.832 0.757 0.700
F 0.461 0.440 0.445
F 0.179 0.609 0.364
F 0.072 0.625 0.864
F 0.865 0.991 0.198
F 0.279 0.014 0.502
F 0.408 0.701 0.558
F 0.446 0.753 0.330
F 0.090 0.104 0.350
F 0.708 0.751 0.442
F 0.874 0.146 0.960
F 0.393 0.923 0.973
F 0.280 0.140 0.127
F 0.220 0.227 0.898
F 0.388 0.400 0.995
F 0.290 0.839 0.786
F 0.439 0.243 0.647
F 0.089 0.543 0.110
F 0.403 0.511 0.770
F 0.367 0.352 0.261
F 0.365 0.661 0.139
F 0.823 0.500 0.015
F 0.593 0.645 0.882
F 0.637 0.486 0.232
F 0.553 0.940 0.597
F 0.601 0.055 0.083
F 0.786 0.735 0.145
F 0.793 0.852 0.928
F 0.561 0.167 0.866
F 0.067 0.862 0.018
F 0.549 0.040 0.347
The shared sites:
1 0.879 0.497 0.173
2 0.836 0.633 0.853
3 0.499 0.895 0.467
4 0.430 0.458 0.617
5 0.396 0.548 0.290
6 0.834 0.966 0.055
7 0.013 0.076 0.502
8 0.389 0.158 0.981

Each line gives the elements on the shared sites in that order, the space group before relaxing if it isn't P1, the number of arrangements that symmetry makes the same as this one, the relaxed volume in Å³/atom, and the energy in meV per atom above the lowest state of CeV3SbF20 that the search found. 

V V Sb V V Sb V V, ×1, 14.26, +30.9
Sb V V V V Sb V V, ×1, 14.35, +43.2
V V V V Sb V V Sb, ×1, 14.34, +28.7
V Sb V V V V V Sb, ×1, 14.76, +34.6
V V Sb V V V Sb V, ×1, 14.08, +36.1
Sb V V V V V Sb V, ×1, 14.24, +22.2
Sb V V Sb V V V V, ×1, 14.33, +42.2
V V Sb Sb V V V V, ×1, 14.08, +52.9
V V V Sb Sb V V V, ×1, 14.20, +59.6
V Sb V Sb V V V V, ×1, 14.73, +42.2
V V V V Sb V Sb V, ×1, 14.15, +29.1
V Sb V V V Sb V V, ×1, 14.55, +69.9
V V V V Sb Sb V V, ×1, 14.29, +37.0
Sb V V V V V V Sb, ×1, 14.33, +28.2
V V Sb V V V V Sb, ×1, 14.35, +20.3
V Sb V V V V Sb V, ×1, 14.34, +32.7
V V V Sb V V V Sb, ×1, 14.35, +28.1
Sb Sb V V V V V V, ×1, 14.31, +59.9
V Sb Sb V V V V V, ×1, 14.41, +40.5
V V V V V V Sb Sb, ×1, 14.22, +5.3
V V Sb V Sb V V V, ×1, 14.03, +53.1
Sb V V V Sb V V V, ×1, 14.40, +48.0
V V V V V Sb V Sb, ×1, 14.33, +37.0
Sb V Sb V V V V V, ×1, 14.22, +38.2
V V V V V Sb Sb V, ×1, 14.28, +15.7
V Sb V V Sb V V V, ×1, 14.70, +53.6
V V V Sb V V Sb V, ×1, 14.12, +32.1
V V V Sb V Sb V V, ×1, 14.37, +36.4

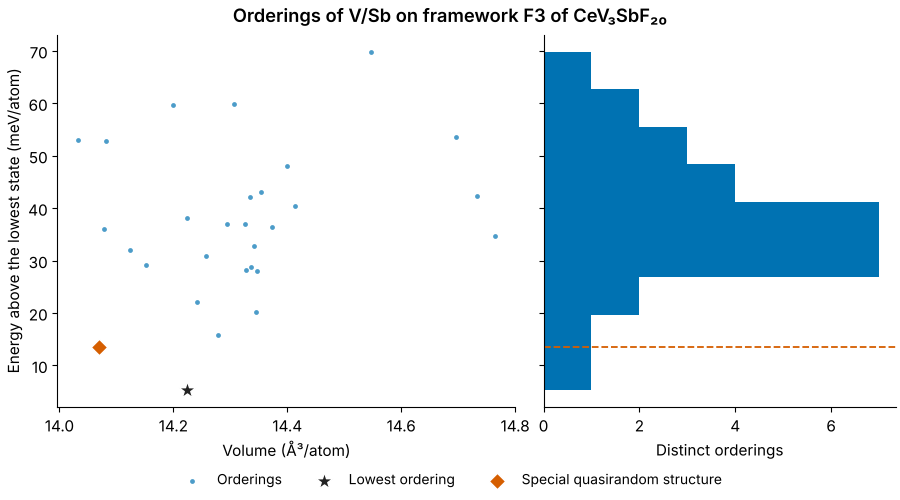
The 28 distinct orderings of V/Sb in the 50-atom cell of framework F3 lie from +5.3 to +69.9 meV/atom once relaxed. The special quasirandom structure lies at +13.5. The mean over all arrangements is +37.8.
